# Charges and bonding: MgHg2B12O21, polymorph F1

The nominal charges in MgHg2B12O21 are Mg +2, Hg +2, B +3 and O -2.

Values are for ordering F1-1 (P1) alone. It stands for 100% of this polymorph's weight at 300 K, which includes any orderings that have no DFT of their own.

Bader's analysis divides space at the surfaces across which the electron density has no gradient, so that each nucleus has a basin. The basins were found in the density of all electrons, rebuilt from the projector-augmented waves, with the weights of Yu and Trinkle in critic2. The smooth valence density was then added up in them, since a grid can't resolve the cusps at the nuclei.

The cell has 36 atoms, and these vectors in Å, which fix the axes x, y and z and all fractional coordinates: a₁ = (5.7284, -0.0124, 0.0151); a₂ = (-1.1818, 8.1062, 0.0582); a₃ = (-0.7296, -4.0200, 8.1647). The density is that of r²SCAN+rVV10 in VASP at 600 eV, on a 3×3×2 mesh of k-points, and is tabulated on a grid of 96×144×160 points.

```
       N       E                     dE             d eps       ncg     rms          rms(c)
DAV:   1    -0.395001468089E+03   -0.39500E+03   -0.63467E+00  3448   0.180E+01    0.233E+00
DAV:   2    -0.394962018842E+03    0.39449E-01   -0.28266E-01  4040   0.373E+00    0.135E+00
DAV:   3    -0.394962529421E+03   -0.51058E-03   -0.80866E-02  4080   0.160E+00    0.527E-01
DAV:   4    -0.394962278844E+03    0.25058E-03   -0.92201E-03  4168   0.750E-01    0.259E-01
DAV:   5    -0.394962521519E+03   -0.24267E-03   -0.11879E-03  3872   0.200E-01    0.654E-02
DAV:   6    -0.394962523360E+03   -0.18418E-05   -0.19378E-04  4080   0.939E-02    0.332E-02
DAV:   7    -0.394962533186E+03   -0.98261E-05   -0.29894E-05  2464   0.416E-02
   1 F= -.39496253E+03 E0= -.39496253E+03  d E =-.575613E-15
```

This is critic2's table, with the atoms in order of atomic number. Volumes are in bohr³, each of 0.14818 Å³. The last column has the valence electrons in each basin, and the columns cp, ncp and mult, which label the sites, aren't used. Nor are Pop and Lap, the sums of the whole density and its Laplacian, which the cusps spoil.

```
* Integrated atomic properties
# Integrable properties 1 to 4
# Id   cp   ncp   Name  Z   mult     Volume            Pop             Lap          electrons
  1    1    1      B    5   --   9.77970020E+00  2.56700924E+00  2.54552284E-02  5.74470928E-01
  2    2    2      B    5   --   1.02411217E+01  2.59695523E+00 -4.64241556E-02  6.01111538E-01
  3    3    3      B    5   --   8.07830574E+00  2.57214541E+00 -5.37243402E-01  5.73941951E-01
  4    4    4      B    5   --   7.72360688E+00  2.55503767E+00  1.34230620E-01  5.61702091E-01
  5    5    5      B    5   --   1.05419038E+01  2.57154781E+00 -2.08145993E-02  5.79023658E-01
  6    6    6      B    5   --   1.11295555E+01  2.57729669E+00  9.65861767E-04  5.86803454E-01
  7    7    7      B    5   --   1.09923002E+01  2.58700692E+00  9.66293167E-01  5.90373322E-01
  8    8    8      B    5   --   7.94550892E+00  2.55777367E+00  9.55408142E-02  5.62209778E-01
  9    9    9      B    5   --   1.07633198E+01  2.58480061E+00 -4.58755298E-02  5.94652763E-01
  10   10   10     B    5   --   1.05155599E+01  2.59601637E+00 -2.39244591E-02  6.03530817E-01
  11   11   11     B    5   --   1.12197239E+01  2.59424853E+00 -1.87645967E-01  6.02618943E-01
  12   12   12     B    5   --   1.09323724E+01  2.58472380E+00 -6.85443067E-02  5.91250773E-01
  13   13   13     O    8   --   9.20337462E+01  9.61810387E+00 -1.35513214E-01  7.58779072E+00
  14   14   14     O    8   --   9.36163762E+01  9.60465977E+00  3.41136268E+00  7.61492409E+00
  15   15   15     O    8   --   1.02610865E+02  9.49016629E+00  2.52419466E-01  7.48817804E+00
  16   16   16     O    8   --   9.69301986E+01  9.26455030E+00  3.79399332E-01  7.25209362E+00
  17   17   17     O    8   --   9.91053515E+01  9.61228152E+00  3.51782687E-02  7.58717105E+00
  18   18   18     O    8   --   8.94870659E+01  9.59316912E+00  3.08643229E-01  7.60946417E+00
  19   19   19     O    8   --   1.17360319E+02  9.62527379E+00  1.26976004E-01  7.61675888E+00
  20   20   20     O    8   --   1.02682395E+02  9.64853913E+00  4.48392302E-01  7.63288854E+00
  21   21   21     O    8   --   1.15654467E+02  9.67591725E+00 -9.72819005E-03  7.62431775E+00
  22   22   22     O    8   --   1.18130134E+02  9.62458763E+00 -1.43359491E-01  7.61818902E+00
  23   23   23     O    8   --   1.12417653E+02  9.61630962E+00  1.86204495E-01  7.61189412E+00
  24   24   24     O    8   --   1.06110745E+02  9.58202319E+00  2.09199474E-01  7.58205664E+00
  25   25   25     O    8   --   9.51010784E+01  9.60092715E+00 -1.63762881E-02  7.61220024E+00
  26   26   26     O    8   --   1.02878081E+02  9.61482262E+00 -4.81883385E-01  7.61246897E+00
  27   27   27     O    8   --   1.12246742E+02  9.59907036E+00  7.90031645E-02  7.61697545E+00
  28   28   28     O    8   --   9.59657423E+01  9.47007644E+00 -1.25049396E+00  7.46986819E+00
  29   29   29     O    8   --   1.09750087E+02  9.62480331E+00 -3.32367091E-01  7.60415590E+00
  30   30   30     O    8   --   9.17024478E+01  9.65231836E+00 -8.65787519E-02  7.64329924E+00
  31   31   31     O    8   --   9.61662311E+01  9.62003792E+00 -4.31139460E-01  7.61418071E+00
  32   32   32     O    8   --   8.99261344E+01  9.55694739E+00  7.89746797E-01  7.57335583E+00
  33   33   33     O    8   --   1.01104751E+02  9.48740583E+00 -9.19166465E-01  7.47837309E+00
  34   34   34     Mg   12  --   3.35136744E+01  1.01428768E+01  1.34782312E-01  2.89296951E-01
  35   35   35     Hg   80  --   1.45823480E+02  7.74838322E+01 -2.38480168E+00  1.88412362E+01
  36   36   36     Hg   80  --   1.27664833E+02  7.46780374E+01 -4.61912824E-01  1.87971722E+01
------------------------------------------------------------------------------------------------
  Sum                            2.56784558E+03  3.94431299E+02 -1.41331946E-11  2.04000000E+02
```

critic2 took 8.3 s, reading the grids included, with 16 threads (AMD EPYC).

The basins hold 204.000 of the cell's 204 valence electrons, and fill 380.52 of its 380.52 Å³. An atom's charge is the valence count that the calculation gives it, less the electrons N in its basin. Its radius is that of a sphere of the basin's volume.

| Site | Atoms | Fractional position | Valence | N | Charge (e) | Volume (Å³) | Radius (Å) |
| --- | --- | --- | --- | --- | --- | --- | --- |
| Mg | 1 | 0.621 0.368 0.335 | 2 | 0.289 | +1.711 | 4.97 | 1.06 |
| Hg1 | 1 | 0.602 0.053 0.850 | 20 | 18.841 | +1.159 | 21.61 | 1.73 |
| Hg2 | 1 | 0.184 0.586 0.556 | 20 | 18.797 | +1.203 | 18.92 | 1.65 |
| B1 | 1 | 0.248 0.990 0.091 | 3 | 0.575 | +2.425 | 1.45 | 0.70 |
| B2 | 1 | 0.748 0.731 0.663 | 3 | 0.601 | +2.399 | 1.52 | 0.71 |
| B3 | 1 | 0.562 0.012 0.287 | 3 | 0.574 | +2.426 | 1.20 | 0.66 |
| B4 | 1 | 0.025 0.973 0.637 | 3 | 0.562 | +2.438 | 1.14 | 0.65 |
| B5 | 1 | 0.013 0.670 0.012 | 3 | 0.579 | +2.421 | 1.56 | 0.72 |
| B6 | 1 | 0.098 0.272 0.210 | 3 | 0.587 | +2.413 | 1.65 | 0.73 |
| B7 | 1 | 0.664 0.444 0.856 | 3 | 0.590 | +2.410 | 1.63 | 0.73 |
| B8 | 1 | 0.842 0.467 0.124 | 3 | 0.562 | +2.438 | 1.18 | 0.66 |
| B9 | 1 | 0.881 0.170 0.525 | 3 | 0.595 | +2.405 | 1.59 | 0.72 |
| B10 | 1 | 0.301 0.863 0.416 | 3 | 0.604 | +2.397 | 1.56 | 0.72 |
| B11 | 1 | 0.587 0.710 0.268 | 3 | 0.603 | +2.397 | 1.66 | 0.73 |
| B12 | 1 | 0.259 0.275 0.698 | 3 | 0.591 | +2.409 | 1.62 | 0.73 |
| O1 | 1 | 0.937 0.883 0.733 | 6 | 7.588 | -1.588 | 13.64 | 1.48 |
| O2 | 1 | 0.483 0.071 0.160 | 6 | 7.615 | -1.615 | 13.87 | 1.49 |
| O3 | 1 | 0.274 0.359 0.335 | 6 | 7.488 | -1.488 | 15.21 | 1.54 |
| O4 | 1 | 0.531 0.768 0.717 | 6 | 7.252 | -1.252 | 14.36 | 1.51 |
| O5 | 1 | 0.082 0.307 0.608 | 6 | 7.587 | -1.587 | 14.69 | 1.52 |
| O6 | 1 | 0.430 0.727 0.378 | 6 | 7.609 | -1.609 | 13.26 | 1.47 |
| O7 | 1 | 0.468 0.399 0.744 | 6 | 7.617 | -1.617 | 17.39 | 1.61 |
| O8 | 1 | 0.656 0.544 0.212 | 6 | 7.633 | -1.633 | 15.22 | 1.54 |
| O9 | 1 | 0.187 0.805 0.020 | 6 | 7.624 | -1.624 | 17.14 | 1.60 |
| O10 | 1 | 0.083 0.095 0.091 | 6 | 7.618 | -1.618 | 17.51 | 1.61 |
| O11 | 1 | 0.655 0.845 0.222 | 6 | 7.612 | -1.612 | 16.66 | 1.58 |
| O12 | 1 | 0.223 0.132 0.737 | 6 | 7.582 | -1.582 | 15.72 | 1.55 |
| O13 | 1 | 0.829 0.036 0.574 | 6 | 7.612 | -1.612 | 14.09 | 1.50 |
| O14 | 1 | 0.356 0.002 0.374 | 6 | 7.612 | -1.612 | 15.24 | 1.54 |
| O15 | 1 | 0.035 0.593 0.117 | 6 | 7.617 | -1.617 | 16.63 | 1.58 |
| O16 | 1 | 0.709 0.343 0.942 | 6 | 7.470 | -1.470 | 14.22 | 1.50 |
| O17 | 1 | 0.822 0.599 0.887 | 6 | 7.604 | -1.604 | 16.26 | 1.57 |
| O18 | 1 | 0.900 0.347 0.193 | 6 | 7.643 | -1.643 | 13.59 | 1.48 |
| O19 | 1 | 0.747 0.175 0.399 | 6 | 7.614 | -1.614 | 14.25 | 1.50 |
| O20 | 1 | 0.121 0.844 0.501 | 6 | 7.573 | -1.573 | 13.33 | 1.47 |
| O21 | 1 | 0.776 0.569 0.549 | 6 | 7.478 | -1.478 | 14.98 | 1.53 |

For an error bar the charges were found again in r²SCAN with lighter settings: 500 eV, a 2×2×2 mesh, a grid of 80×120×128 points and no rVV10.

```
* Integrated atomic properties
# Integrable properties 1 to 4
# Id   cp   ncp   Name  Z   mult     Volume            Pop             Lap          electrons
  1    1    1      B    5   --   1.01316236E+01  2.58839951E+00  3.57183135E-02  5.89336866E-01
  2    2    2      B    5   --   1.05370712E+01  2.62099601E+00  6.57786281E-02  6.14912070E-01
  3    3    3      B    5   --   8.19597904E+00  2.57626405E+00  3.99297798E-02  5.82193027E-01
  4    4    4      B    5   --   7.83997446E+00  2.56516271E+00  1.35388376E-01  5.70141874E-01
  5    5    5      B    5   --   1.07522624E+01  2.58263749E+00 -1.37369972E-01  5.90638694E-01
  6    6    6      B    5   --   1.14024408E+01  2.59591539E+00  2.25120031E-02  5.99672576E-01
  7    7    7      B    5   --   1.12419904E+01  2.59474228E+00 -4.75001379E-02  6.02920484E-01
  8    8    8      B    5   --   8.06797750E+00  2.56502139E+00  3.46245344E-01  5.70734152E-01
  9    9    9      B    5   --   1.09877833E+01  2.59467093E+00  3.05364455E-01  6.06680702E-01
  10   10   10     B    5   --   1.07820083E+01  2.60871763E+00  1.38444479E-01  6.16419379E-01
  11   11   11     B    5   --   1.14767565E+01  2.61284363E+00  5.71834392E-01  6.14479718E-01
  12   12   12     B    5   --   1.12765874E+01  2.59485876E+00  7.70648672E-02  6.05152366E-01
  13   13   13     O    8   --   9.19570125E+01  9.72851499E+00 -3.30890764E-01  7.58186902E+00
  14   14   14     O    8   --   9.36035223E+01  9.57060362E+00  1.74070636E+00  7.60742571E+00
  15   15   15     O    8   --   1.02429539E+02  9.64962250E+00 -1.70291690E-01  7.48308852E+00
  16   16   16     O    8   --   9.66192856E+01  9.21251849E+00 -1.70007105E-01  7.24958643E+00
  17   17   17     O    8   --   9.90181290E+01  9.56652002E+00 -1.49161408E+00  7.57956934E+00
  18   18   18     O    8   --   8.93377488E+01  9.57479849E+00  1.89984218E-01  7.60129918E+00
  19   19   19     O    8   --   1.17314810E+02  9.57742692E+00 -2.93925317E-01  7.60822966E+00
  20   20   20     O    8   --   1.02410442E+02  9.60741304E+00 -3.99734526E-01  7.62688097E+00
  21   21   21     O    8   --   1.15690580E+02  9.61233653E+00  2.32178650E-01  7.61625837E+00
  22   22   22     O    8   --   1.17770756E+02  9.57178292E+00  4.37088724E-03  7.60924991E+00
  23   23   23     O    8   --   1.12175103E+02  9.56790640E+00 -5.27313707E-01  7.60552837E+00
  24   24   24     O    8   --   1.06148326E+02  9.57190643E+00 -3.26660342E-01  7.57544211E+00
  25   25   25     O    8   --   9.49748771E+01  9.57166831E+00 -3.19643419E-01  7.60590183E+00
  26   26   26     O    8   --   1.02780504E+02  9.57547172E+00  4.10358365E-01  7.60578871E+00
  27   27   27     O    8   --   1.12445997E+02  9.69314657E+00  3.54613905E-01  7.61028339E+00
  28   28   28     O    8   --   9.55396659E+01  9.43467516E+00  1.45377283E-01  7.46559895E+00
  29   29   29     O    8   --   1.09467453E+02  9.58334525E+00  3.01257681E-01  7.59487846E+00
  30   30   30     O    8   --   9.17032780E+01  9.68036987E+00 -1.76241722E-01  7.63791262E+00
  31   31   31     O    8   --   9.60578893E+01  9.71071637E+00  7.69016989E-01  7.60831112E+00
  32   32   32     O    8   --   8.97807109E+01  9.55686690E+00  3.17929172E+00  7.56724110E+00
  33   33   33     O    8   --   1.00936135E+02  9.52992327E+00 -1.15586973E+00  7.47411113E+00
  34   34   34     Mg   12  --   3.36950994E+01  1.01857786E+01 -8.80907959E-01  2.90659878E-01
  35   35   35     Hg   80  --   1.45606703E+02  7.50717416E+01 -1.56993309E+00  1.88382648E+01
  36   36   36     Hg   80  --   1.27689557E+02  7.42879290E+01 -1.06753314E+00  1.87933411E+01
------------------------------------------------------------------------------------------------
  Sum                            2.56784558E+03  3.91793213E+02  1.69753100E-12  2.04000003E+02
```

critic2 took 2.9 s, reading the grids included, with 16 threads (AMD EPYC).

Then they were found with those settings in the hybrid HSE06.

```
       N       E                     dE             d eps       ncg     rms          rms(c)
DAV:   1    -0.321306180113E+03   -0.32131E+03   -0.24615E+00  1938   0.827E+00    0.151E+00
DAV:   2    -0.321324948056E+03   -0.18768E-01   -0.15776E-01  2650   0.241E+00    0.142E+00
DAV:   3    -0.321316007015E+03    0.89410E-02   -0.23686E-02  2418   0.871E-01    0.100E+00
DAV:   4    -0.321313380974E+03    0.26260E-02   -0.91724E-03  2402   0.515E-01    0.733E-01
DAV:   5    -0.321312316388E+03    0.10646E-02   -0.14746E-03  1226   0.234E-01    0.538E-01
DAV:   6    -0.321311753499E+03    0.56289E-03   -0.11838E-03  1148   0.182E-01    0.404E-01
DAV:   7    -0.321311489241E+03    0.26426E-03   -0.57433E-04  1016   0.190E-01    0.303E-01
DAV:   8    -0.321311378079E+03    0.11116E-03   -0.60630E-04   970   0.147E-01    0.231E-01
DAV:   9    -0.321311343116E+03    0.34964E-04   -0.37791E-04   980   0.149E-01    0.176E-01
DAV:  10    -0.321311340226E+03    0.28895E-05   -0.32434E-04   976   0.108E-01    0.138E-01
DAV:  11    -0.321311347663E+03   -0.74369E-05   -0.19274E-04   934   0.102E-01    0.108E-01
DAV:  12    -0.321311356491E+03   -0.88278E-05   -0.14068E-04   932   0.713E-02    0.864E-02
DAV:  13    -0.321311364009E+03   -0.75186E-05   -0.86301E-05   922   0.641E-02    0.685E-02
DAV:  14    -0.321311369417E+03   -0.54075E-05   -0.58259E-05   922   0.459E-02
   1 F= -.32131137E+03 E0= -.32131137E+03  d E =-.100317E-17
```

```
* Integrated atomic properties
# Integrable properties 1 to 4
# Id   cp   ncp   Name  Z   mult     Volume            Pop             Lap          electrons
  1    1    1      B    5   --   1.04035330E+01  2.60389215E+00  3.05223436E-02  6.04654703E-01
  2    2    2      B    5   --   1.07462122E+01  2.63486098E+00  6.61717973E-02  6.28701963E-01
  3    3    3      B    5   --   8.42351174E+00  2.59584456E+00 -2.53847530E-02  6.01640470E-01
  4    4    4      B    5   --   8.07448018E+00  2.58547646E+00  1.22207452E-01  5.90318445E-01
  5    5    5      B    5   --   1.10270024E+01  2.59780782E+00 -1.29736445E-01  6.05651239E-01
  6    6    6      B    5   --   1.16586430E+01  2.61106070E+00  1.56976800E-02  6.14662720E-01
  7    7    7      B    5   --   1.14888752E+01  2.60906115E+00 -5.33844889E-02  6.17107836E-01
  8    8    8      B    5   --   8.29937543E+00  2.58394052E+00  3.36047470E-01  5.89518819E-01
  9    9    9      B    5   --   1.12435297E+01  2.60949325E+00  3.12371931E-01  6.21330460E-01
  10   10   10     B    5   --   1.10225762E+01  2.62394731E+00  1.37227270E-01  6.31480134E-01
  11   11   11     B    5   --   1.17241226E+01  2.62784619E+00  5.68203204E-01  6.29309181E-01
  12   12   12     B    5   --   1.15372890E+01  2.60987706E+00  8.03512851E-02  6.20021614E-01
  13   13   13     O    8   --   9.20597942E+01  9.72722446E+00 -3.20058593E-01  7.58060255E+00
  14   14   14     O    8   --   9.36514880E+01  9.56422415E+00  2.41148833E+00  7.60094323E+00
  15   15   15     O    8   --   1.02448365E+02  9.65137280E+00 -1.53058384E-01  7.48480516E+00
  16   16   16     O    8   --   9.71698305E+01  9.22837591E+00 -1.47269734E-01  7.26554672E+00
  17   17   17     O    8   --   9.89819911E+01  9.56132490E+00 -1.17031019E+00  7.57450415E+00
  18   18   18     O    8   --   8.92310878E+01  9.56715513E+00  2.05177343E-01  7.59353672E+00
  19   19   19     O    8   --   1.17356318E+02  9.56860981E+00 -3.00979873E-01  7.59980687E+00
  20   20   20     O    8   --   1.02239314E+02  9.59767779E+00 -3.21737780E-01  7.61716574E+00
  21   21   21     O    8   --   1.15629735E+02  9.60297742E+00  1.80738501E-01  7.60707989E+00
  22   22   22     O    8   --   1.17893441E+02  9.56471994E+00 -3.55787356E-02  7.60230187E+00
  23   23   23     O    8   --   1.12124639E+02  9.55888419E+00 -5.21655165E-01  7.59657348E+00
  24   24   24     O    8   --   1.06332752E+02  9.56719729E+00 -3.45461698E-01  7.57106049E+00
  25   25   25     O    8   --   9.50073333E+01  9.56501073E+00 -3.10868626E-01  7.59933747E+00
  26   26   26     O    8   --   1.02766532E+02  9.56725401E+00  3.99591842E-01  7.59763781E+00
  27   27   27     O    8   --   1.12529102E+02  9.68417596E+00  3.78186428E-01  7.60157311E+00
  28   28   28     O    8   --   9.56279154E+01  9.43389610E+00  1.64765772E-01  7.46494971E+00
  29   29   29     O    8   --   1.09361186E+02  9.57499125E+00  3.34868969E-01  7.58676506E+00
  30   30   30     O    8   --   9.15233254E+01  9.67191518E+00 -1.71735929E-01  7.62934709E+00
  31   31   31     O    8   --   9.58352746E+01  9.70086150E+00  7.80628461E-01  7.59849177E+00
  32   32   32     O    8   --   8.98253462E+01  9.55393615E+00  2.76886050E+00  7.56423121E+00
  33   33   33     O    8   --   1.01106840E+02  9.53536475E+00 -1.25639755E+00  7.47941579E+00
  34   34   34     Mg   12  --   3.38066043E+01  1.01911634E+01 -9.66419194E-01  2.95302453E-01
  35   35   35     Hg   80  --   1.43602204E+02  7.50218139E+01 -2.16632938E+00  1.87889180E+01
  36   36   36     Hg   80  --   1.26086008E+02  7.42400340E+01 -8.96740065E-01  1.87457087E+01
------------------------------------------------------------------------------------------------
  Sum                            2.56784558E+03  3.91793269E+02 -3.70681263E-12  2.04000003E+02
```

The error bar is the root of the sum of the squares of the two changes in each element's mean. It covers the settings and the choice between these two functionals, and not the choice of how to divide space.

| Element | First run (e) | Lighter settings (e) | HSE06 (e) | ± |
| --- | --- | --- | --- | --- |
| Mg | +1.711 | +1.709 | +1.705 | 0.005 |
| Hg | +1.181 | +1.184 | +1.233 | 0.049 |
| B | +2.415 | +2.403 | +2.387 | 0.020 |
| O | -1.574 | -1.567 | -1.563 | 0.008 |

Hirshfeld's rule divides space otherwise. It shares the density at each point among the atoms in proportion to their free, neutral densities, and usually gives smaller charges. Here it was applied to the smooth valence density of the first run.

```
* Integrated atomic properties
# Integrable properties 1 to 4
# Id   cp   ncp   Name  Z   mult     Volume            Pop             Lap          electrons
  1    1    1      B    5   --   7.96278549E+01  4.69849464E+00  4.27382155E+00  2.72637106E+00
  2    2    2      B    5   --   7.17862096E+01  4.76938233E+00  4.36473545E+00  2.79213089E+00
  3    3    3      B    5   --   6.21851197E+01  4.75353194E+00  4.64012094E+00  2.76810839E+00
  4    4    4      B    5   --   6.12522213E+01  4.77794065E+00  4.74738165E+00  2.80265236E+00
  5    5    5      B    5   --   8.90232498E+01  4.68423704E+00  4.21611557E+00  2.71350471E+00
  6    6    6      B    5   --   8.21746711E+01  4.70879654E+00  4.19223029E+00  2.73608869E+00
  7    7    7      B    5   --   8.56402120E+01  4.69130229E+00  4.16817211E+00  2.71586872E+00
  8    8    8      B    5   --   6.61875127E+01  4.74821000E+00  4.66790276E+00  2.76653711E+00
  9    9    9      B    5   --   7.57893842E+01  4.69815875E+00  4.13670306E+00  2.72849957E+00
  10   10   10     B    5   --   7.14993048E+01  4.73009531E+00  4.24841995E+00  2.75949071E+00
  11   11   11     B    5   --   7.83713966E+01  4.70185238E+00  4.18677684E+00  2.73066000E+00
  12   12   12     B    5   --   8.54613641E+01  4.70130412E+00  4.17292816E+00  2.72920604E+00
  13   13   13     O    8   --   5.69010530E+01  8.29568250E+00 -2.76088023E+00  6.25398099E+00
  14   14   14     O    8   --   5.47302393E+01  8.22201433E+00 -2.95457311E+00  6.21974579E+00
  15   15   15     O    8   --   5.76810776E+01  8.29646409E+00 -2.54195445E+00  6.27881271E+00
  16   16   16     O    8   --   6.21674655E+01  8.27296819E+00 -2.19623170E+00  6.25333822E+00
  17   17   17     O    8   --   5.61134381E+01  8.23118538E+00 -2.86348990E+00  6.19307567E+00
  18   18   18     O    8   --   5.32118985E+01  8.20830996E+00 -2.84940035E+00  6.21041912E+00
  19   19   19     O    8   --   6.29999777E+01  8.21859322E+00 -2.83870094E+00  6.19510705E+00
  20   20   20     O    8   --   5.48131497E+01  8.22999125E+00 -3.04868410E+00  6.19909751E+00
  21   21   21     O    8   --   6.49433450E+01  8.27282406E+00 -2.84981927E+00  6.20593186E+00
  22   22   22     O    8   --   6.50271645E+01  8.23351945E+00 -2.77951389E+00  6.21325992E+00
  23   23   23     O    8   --   6.40279072E+01  8.24523160E+00 -2.79660555E+00  6.22828324E+00
  24   24   24     O    8   --   6.00735618E+01  8.24302721E+00 -2.78854066E+00  6.23134032E+00
  25   25   25     O    8   --   5.50250905E+01  8.23574102E+00 -2.85022858E+00  6.23498084E+00
  26   26   26     O    8   --   5.81439922E+01  8.24098310E+00 -2.87477919E+00  6.22664332E+00
  27   27   27     O    8   --   6.16663252E+01  8.21477809E+00 -2.83579610E+00  6.21973019E+00
  28   28   28     O    8   --   5.46987116E+01  8.19934628E+00 -2.79831118E+00  6.18959186E+00
  29   29   29     O    8   --   6.21653508E+01  8.22758854E+00 -2.81869462E+00  6.19297278E+00
  30   30   30     O    8   --   5.14893970E+01  8.23272326E+00 -3.07149675E+00  6.20797897E+00
  31   31   31     O    8   --   5.30726194E+01  8.21225900E+00 -3.03029709E+00  6.19062869E+00
  32   32   32     O    8   --   5.27526241E+01  8.21553102E+00 -2.86479833E+00  6.21973234E+00
  33   33   33     O    8   --   5.86199702E+01  8.31167869E+00 -2.52343552E+00  6.28756609E+00
  34   34   34     Mg   12  --   1.10748783E+02  1.15009606E+01  3.97480365E+00  1.69312375E+00
  35   35   35     Hg   80  --   1.73264431E+02  7.79785053E+01  1.36504186E+00  1.93378035E+01
  36   36   36     Hg   80  --   1.54509505E+02  7.52280871E+01  1.58107765E+00  1.93477367E+01
------------------------------------------------------------------------------------------------
  Sum                            2.56784558E+03  3.94431299E+02 -7.54418750E-11  2.04000000E+02
```

critic2 took 20.3 s, reading the grids included, with 16 threads (AMD EPYC).

| Element | Valence | Mean N | Hirshfeld charge (e) | Bader charge (e) |
| --- | --- | --- | --- | --- |
| Mg | 2 | 1.693 | +0.307 | +1.711 |
| Hg | 20 | 19.343 | +0.657 | +1.181 |
| B | 3 | 2.747 | +0.253 | +2.415 |
| O | 6 | 6.222 | -0.222 | -1.574 |

The nominal charges are oxidation states that were assumed with the composition, and not calculated, so they need not be this structure's. Against them the mean Bader charges are Mg +1.71 for +2 (86%), Hg +1.18 for +2 (59%), B +2.41 for +3 (80%) and O -1.57 for -2 (79%).

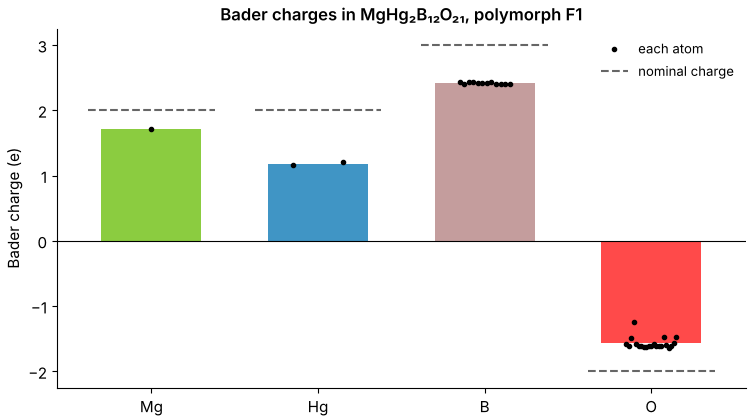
The Bader charge of each atom (dots) and each element's mean (bars), with the assumed nominal charges (dashed).

Neighbours are pairs with no third atom in the sphere that they span, and within 1.2 times either atom's nearest distance, with each distance scaled by the two covalent radii. A contact with under a fifth of the density of the densest one between the same elements is left out, as is one whose line dips twice. Along each pair's straight line the density of all electrons was interpolated, and its least value found. That lies close to the bond critical point of an unbent bond. It is low where closed shells touch, and higher where electrons are shared. Its place divides the distance into two radii.

| Pair | Distance (Å) | In the cell | Least density (e/Å³) | First radius (Å) | Second radius (Å) |
| --- | --- | --- | --- | --- | --- |
| B6–O3 | 1.333 | 1 | 1.581 | 0.44 | 0.89 |
| B2–O21 | 1.344 | 1 | 1.533 | 0.44 | 0.90 |
| B9–O13 | 1.349 | 1 | 1.512 | 0.45 | 0.90 |
| B12–O12 | 1.349 | 1 | 1.511 | 0.45 | 0.90 |
| B10–O14 | 1.350 | 1 | 1.501 | 0.45 | 0.90 |
| B7–O7 | 1.351 | 1 | 1.465 | 0.45 | 0.91 |
| B11–O11 | 1.352 | 1 | 1.494 | 0.45 | 0.91 |
| B5–O9 | 1.353 | 1 | 1.442 | 0.45 | 0.91 |
| B1–O9 | 1.355 | 1 | 1.418 | 0.45 | 0.91 |
| B5–O15 | 1.356 | 1 | 1.476 | 0.45 | 0.91 |
| B9–O19 | 1.356 | 1 | 1.478 | 0.45 | 0.91 |
| B7–O17 | 1.359 | 1 | 1.470 | 0.45 | 0.91 |
| B10–O20 | 1.362 | 1 | 1.431 | 0.45 | 0.91 |
| B12–O7 | 1.363 | 1 | 1.416 | 0.45 | 0.91 |
| B1–O10 | 1.365 | 1 | 1.445 | 0.45 | 0.91 |
| B11–O8 | 1.367 | 1 | 1.396 | 0.45 | 0.92 |
| B11–O6 | 1.371 | 1 | 1.415 | 0.45 | 0.92 |
| B10–O6 | 1.372 | 1 | 1.413 | 0.45 | 0.92 |
| B5–O17 | 1.380 | 1 | 1.379 | 0.46 | 0.92 |
| B1–O2 | 1.381 | 1 | 1.412 | 0.46 | 0.93 |
| B6–O10 | 1.385 | 1 | 1.355 | 0.46 | 0.93 |
| B12–O5 | 1.385 | 1 | 1.367 | 0.46 | 0.93 |
| B7–O16 | 1.393 | 1 | 1.339 | 0.46 | 0.93 |
| B9–O5 | 1.394 | 1 | 1.327 | 0.46 | 0.93 |
| B6–O18 | 1.395 | 1 | 1.303 | 0.46 | 0.93 |
| B2–O4 | 1.401 | 1 | 1.324 | 0.46 | 0.94 |
| B2–O1 | 1.402 | 1 | 1.316 | 0.46 | 0.94 |
| B8–O15 | 1.422 | 1 | 1.257 | 0.47 | 0.95 |
| B8–O18 | 1.431 | 1 | 1.177 | 0.47 | 0.96 |
| B4–O1 | 1.437 | 1 | 1.194 | 0.46 | 0.98 |
| B8–O8 | 1.445 | 1 | 1.156 | 0.46 | 0.98 |
| B3–O11 | 1.446 | 1 | 1.180 | 0.46 | 0.98 |
| B4–O20 | 1.461 | 1 | 1.097 | 0.47 | 0.99 |
| B4–O13 | 1.476 | 1 | 1.077 | 0.47 | 1.00 |
| B3–O14 | 1.479 | 1 | 1.088 | 0.47 | 1.01 |
| B4–O12 | 1.493 | 1 | 1.026 | 0.48 | 1.02 |
| B3–O19 | 1.498 | 1 | 1.016 | 0.48 | 1.02 |
| B3–O2 | 1.499 | 1 | 1.019 | 0.48 | 1.02 |
| B8–O16 | 1.590 | 1 | 0.795 | 0.51 | 1.08 |
| Hg1–O4 | 2.088 | 1 | 0.733 | 1.13 | 0.96 |
| Hg1–O16 | 2.136 | 1 | 0.627 | 1.13 | 1.00 |
| Hg2–O3 | 2.261 | 1 | 0.477 | 1.20 | 1.06 |
| Hg2–O4 | 2.279 | 1 | 0.453 | 1.21 | 1.07 |
| Hg2–O21 | 2.311 | 1 | 0.435 | 1.22 | 1.09 |
| Hg2–O20 | 2.436 | 1 | 0.326 | 1.29 | 1.14 |
| Hg2–O5 | 2.515 | 1 | 0.265 | 1.33 | 1.18 |
| Mg–O3 | 1.977 | 1 | 0.344 | 0.87 | 1.11 |
| Mg–O21 | 1.986 | 1 | 0.331 | 0.87 | 1.11 |
| Mg–O19 | 2.098 | 1 | 0.241 | 0.90 | 1.20 |
| Mg–O18 | 2.113 | 1 | 0.235 | 0.91 | 1.20 |
| Mg–O8 | 2.165 | 1 | 0.208 | 0.93 | 1.23 |
| Mg–O2 | 2.258 | 1 | 0.166 | 0.95 | 1.31 |

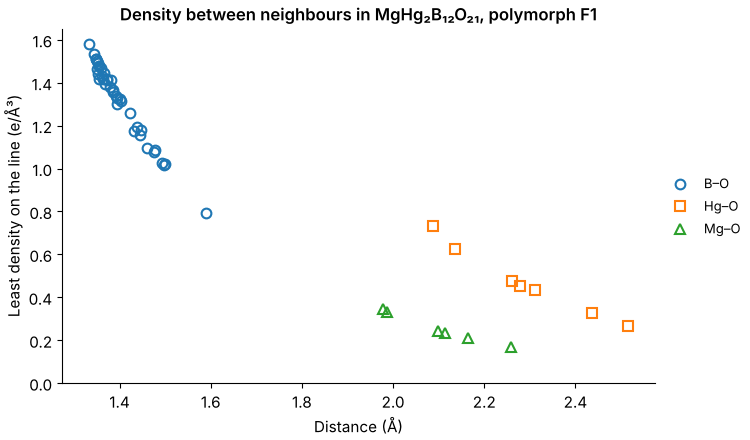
The least electron density on the straight line between each pair of neighbours, against their distance.

This is the density in e/Å³ along the densest contact of each pair of elements, against the share of the way from the first atom to the second.

| Share | B–O, 1.33 Å | Hg–O, 2.09 Å | Mg–O, 1.98 Å |
| --- | --- | --- | --- |
| 0.15 | 13.1 | 65.6 | 18.5 |
| 0.20 | 4.74 | 22.1 | 7.87 |
| 0.25 | 2.29 | 11.7 | 3.2 |
| 0.30 | 1.65 | 6.11 | 1.33 |
| 0.35 | 1.59 | 3.13 | 0.617 |
| 0.40 | 1.74 | 1.69 | 0.38 |
| 0.45 | 2 | 1.04 | 0.348 |
| 0.50 | 2.33 | 0.779 | 0.427 |
| 0.55 | 2.76 | 0.739 | 0.597 |
| 0.60 | 3.31 | 0.869 | 0.888 |
| 0.65 | 4.02 | 1.19 | 1.36 |
| 0.70 | 4.89 | 1.75 | 2.11 |
| 0.75 | 5.9 | 2.67 | 3.25 |
| 0.80 | 7.3 | 4.04 | 4.85 |
| 0.85 | 12.3 | 5.82 | 6.88 |

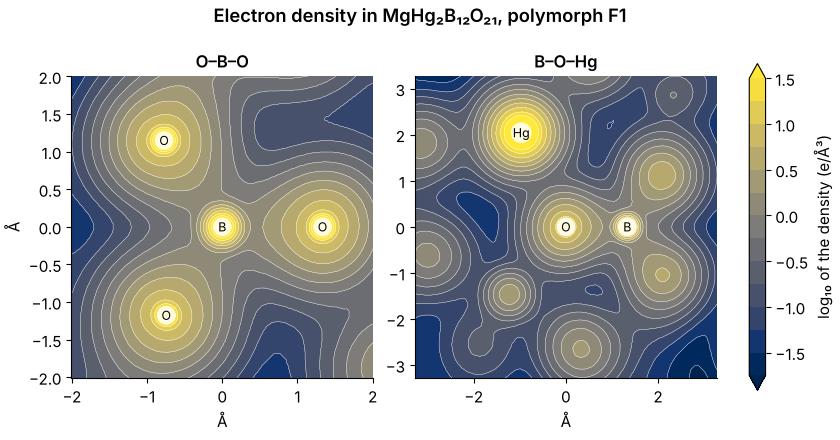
The density of all electrons in planes through O–B–O and B–O–Hg, with contours a quarter of a decade apart. Atoms within 0.35 Å of a plane are labelled.

The electron localisation function, ELF, is near 1 where electrons pair, 0.5 in a uniform gas, and near 0 between closed shells. It was found from the smooth valence orbitals on a grid of 36×50×56 points, so it is only qualitative near a nucleus, and means nothing inside the cores. These are its values along the same lines.

| Share | B–O | Hg–O | Mg–O |
| --- | --- | --- | --- |
| 0.25 | 0.50 | 0.58 | 0.08 |
| 0.30 | 0.69 | 0.52 | 0.22 |
| 0.35 | 0.80 | 0.43 | 0.41 |
| 0.40 | 0.85 | 0.32 | 0.58 |
| 0.45 | 0.88 | 0.23 | 0.71 |
| 0.50 | 0.88 | 0.20 | 0.78 |
| 0.55 | 0.87 | 0.29 | 0.83 |
| 0.60 | 0.85 | 0.52 | 0.86 |
| 0.65 | 0.81 | 0.72 | 0.88 |
| 0.70 | 0.74 | 0.81 | 0.88 |
| 0.75 | 0.64 | 0.80 | 0.86 |

| Pair | Mean ELF where the density is least |
| --- | --- |
| B–O | 0.74 |
| Hg–O | 0.16 |
| Mg–O | 0.56 |

Only the outer shell of Mg and B counts in this ELF, which raises it beside those elements even where a bond is ionic. A high value there doesn't show covalent bonding.

Its maxima above 0.6 that lie over 0.45 Å from every nucleus mark bonding pairs, lone pairs, or the closed outer shell of an anion or a cation. One this close to a heavy atom can lie inside its core. In a void with almost no density the function is unreliable. Those over 0.5 Å beyond the nearest atom's covalent radius aren't listed. This is the highest beside each site.

| Nearest site | ELF | Fractional position | Distance (Å) | Next nearest | Its distance (Å) |
| --- | --- | --- | --- | --- | --- |
| O10 | 0.90 | 0.000 0.060 0.036 | 0.60 | B1 | 1.72 |
| O17 | 0.90 | 0.806 0.640 0.839 | 0.66 | B7 | 1.76 |
| O7 | 0.90 | 0.472 0.460 0.714 | 0.66 | B7 | 1.69 |
| O6 | 0.90 | 0.417 0.680 0.411 | 0.58 | B10 | 1.71 |
| O11 | 0.90 | 0.722 0.840 0.179 | 0.57 | B11 | 1.73 |
| O15 | 0.90 | 0.111 0.620 0.179 | 0.62 | B8 | 1.73 |
| O13 | 0.90 | 0.750 0.980 0.536 | 0.57 | B9 | 1.67 |
| O14 | 0.90 | 0.306 0.060 0.393 | 0.56 | B10 | 1.71 |
| B1 | 0.90 | 0.167 0.040 0.089 | 0.66 | O10 | 0.70 |
| O2 | 0.90 | 0.500 0.160 0.196 | 0.65 | Mg | 1.64 |
| B12 | 0.90 | 0.361 0.340 0.732 | 0.68 | O7 | 0.69 |
| B9 | 0.89 | 0.972 0.240 0.571 | 0.68 | O5 | 0.72 |
| O8 | 0.89 | 0.611 0.500 0.250 | 0.64 | Mg | 1.57 |
| O19 | 0.89 | 0.667 0.100 0.357 | 0.66 | B3 | 0.85 |
| O5 | 0.89 | 0.167 0.300 0.661 | 0.69 | B12 | 0.71 |
| O12 | 0.89 | 0.139 0.060 0.696 | 0.65 | B4 | 0.84 |
| B10 | 0.89 | 0.361 0.800 0.393 | 0.64 | O6 | 0.74 |
| O18 | 0.89 | 0.000 0.320 0.196 | 0.65 | B6 | 0.76 |
| O1 | 0.89 | 0.972 0.920 0.679 | 0.71 | B4 | 0.74 |
| B5 | 0.89 | 0.083 0.740 0.018 | 0.63 | O9 | 0.73 |
| B4 | 0.89 | 0.083 0.920 0.571 | 0.72 | O20 | 0.76 |
| O4 | 0.89 | 0.639 0.740 0.696 | 0.70 | B2 | 0.72 |
| O16 | 0.89 | 0.694 0.380 0.893 | 0.65 | B7 | 0.76 |
| O3 | 0.89 | 0.361 0.320 0.339 | 0.64 | Mg | 1.49 |
| O9 | 0.89 | 0.278 0.780 0.036 | 0.61 | B5 | 1.60 |
| B11 | 0.89 | 0.611 0.780 0.250 | 0.66 | O11 | 0.70 |
| O21 | 0.88 | 0.694 0.500 0.500 | 0.65 | Mg | 1.42 |
| O20 | 0.88 | 0.083 0.760 0.482 | 0.64 | B10 | 1.69 |
| Hg2 | 0.61 | 0.194 0.540 0.500 | 0.51 | O3 | 1.76 |
| Hg1 | 0.60 | 0.667 0.020 0.821 | 0.51 | O4 | 1.88 |

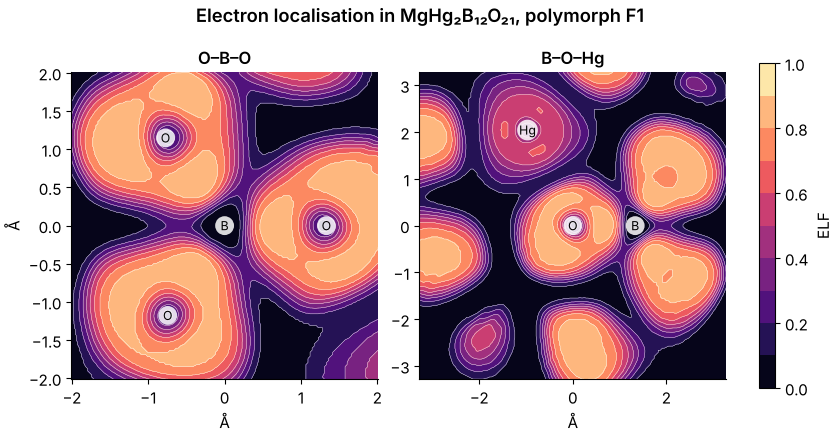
The electron localisation function of the valence electrons in planes through O–B–O and B–O–Hg. Atoms within 0.35 Å of a plane are labelled, and values inside their cores mean nothing. Any specks or ragged edges where the density is low are numerical noise.

VASP averages an electron's electrostatic energy in the smooth density over a small sphere round each nucleus. Between atoms of one element, a lower energy tends to bind the core electrons more tightly. It isn't a core level, which also feels exchange and correlation, and the true shape of the atom's own shells inside its sphere. So calculated core levels can split by more or less. These are VASP's values in eV, with the atoms in order of atomic number.

```
 average (electrostatic) potential at core
       1 -31.5461       2 -30.8509       3 -31.1962       4 -31.1705       5 -31.5747
       6 -31.2003       7 -32.0403       8 -31.6613       9 -31.5136      10 -30.9928
      11 -31.0929      12 -31.8298      13-121.0418      14-121.4327      15-120.7034
      16-121.5642      17-122.3169      18-121.3979      19-122.3457      20-121.6611
      21-121.7752      22-121.6670      23-121.1162      24-121.7753      25-121.3592
      26-121.1429      27-121.5049      28-122.6471      29-122.0267      30-121.7149
      31-121.7671      32-121.3815      33-120.6351      34 -40.0660      35 -97.7543
      36 -96.8022
```

| Site | Energy at the core (eV) | Below the element's mean (eV) | Madelung potential of the Bader charges (V) | Of the nominal charges (V) |
| --- | --- | --- | --- | --- |
| Mg | -40.066 | 0.00 | -21.22 | -26.24 |
| Hg1 | -97.754 | +0.48 | -12.41 | -19.56 |
| Hg2 | -96.802 | -0.48 | -14.58 | -22.38 |
| B1 | -31.546 | +0.16 | -34.64 | -42.71 |
| B2 | -30.851 | -0.54 | -34.64 | -45.57 |
| B3 | -31.196 | -0.19 | -33.36 | -41.43 |
| B4 | -31.171 | -0.22 | -33.74 | -41.72 |
| B5 | -31.575 | +0.19 | -33.42 | -41.60 |
| B6 | -31.200 | -0.19 | -35.15 | -44.15 |
| B7 | -32.040 | +0.65 | -32.27 | -40.91 |
| B8 | -31.661 | +0.27 | -34.12 | -42.46 |
| B9 | -31.514 | +0.12 | -32.33 | -40.42 |
| B10 | -30.993 | -0.40 | -32.69 | -40.82 |
| B11 | -31.093 | -0.30 | -33.12 | -41.43 |
| B12 | -31.830 | +0.44 | -32.41 | -40.43 |
| O1 | -121.042 | -0.53 | +23.98 | +30.05 |
| O2 | -121.433 | -0.14 | +24.77 | +30.65 |
| O3 | -120.703 | -0.87 | +20.41 | +26.46 |
| O4 | -121.564 | -0.01 | +16.26 | +24.49 |
| O5 | -122.317 | +0.75 | +26.85 | +33.81 |
| O6 | -121.398 | -0.17 | +26.81 | +33.42 |
| O7 | -122.346 | +0.78 | +27.36 | +33.65 |
| O8 | -121.661 | +0.09 | +26.67 | +32.38 |
| O9 | -121.775 | +0.20 | +26.92 | +33.25 |
| O10 | -121.667 | +0.10 | +25.51 | +31.73 |
| O11 | -121.116 | -0.45 | +27.03 | +33.53 |
| O12 | -121.775 | +0.20 | +26.73 | +33.93 |
| O13 | -121.359 | -0.21 | +28.03 | +34.88 |
| O14 | -121.143 | -0.43 | +27.68 | +34.26 |
| O15 | -121.505 | -0.07 | +27.67 | +34.00 |
| O16 | -122.647 | +1.08 | +24.73 | +32.78 |
| O17 | -122.027 | +0.46 | +27.04 | +33.15 |
| O18 | -121.715 | +0.14 | +25.49 | +31.03 |
| O19 | -121.767 | +0.20 | +26.04 | +31.90 |
| O20 | -121.382 | -0.19 | +26.02 | +33.02 |
| O21 | -120.635 | -0.94 | +19.66 | +25.22 |

The Madelung potentials are Ewald sums over point charges at the other nuclei. A higher one binds electrons more tightly, but it leaves out the atom's own charge and the shapes of its neighbours, so it need not follow small shifts. Their energy, E = ½ Σ qV, is -26.11 eV per atom with the Bader charges and -41.42 with the nominal ones.
